# The search for the structures of Cs3K4Hg9Au2Cl27

The nominal charges in Cs3K4Hg9Au2Cl27 are Cs +1, K +1, Hg +2, Au +1 and Cl -1. A search relaxed 34759 starts, in cells of up to 45 atoms, and found 4096 distinct states, numbered from the lowest. These energies come from a learned interatomic potential, not from DFT, and are for static structures at zero pressure. They are in meV per atom above the lowest state. A structure is given by its space group, its conventional cell in Å and degrees, and one atom of each site, with its Wyckoff position and fractional coordinates. Wave vectors and meshes refer to the primitive cell that was calculated, which isn't always the one printed. An atom's neighbours are those within 1.2 times the distance of its nearest, with each distance scaled by the two atoms' covalent radii, and any within the sum of those radii.

## The course of the search

Of the states, 70 lie within 5 meV/atom of the lowest, 215 within 10, 2079 within 25, 4010 within 50 and 4093 within 100. After the first search, 3 more lineages each began from starts of their own, and then all were merged. Before the merger the first search ended at +10.9 meV/atom, and the others at 0.0, +10.2 and +8.5. No start reached the lowest state directly: it came from changing or reordering another, so a lower state may well exist. Within 50 meV/atom of it, starts reached 3953 states, 3307 of them only once and 181 twice. By the Chao1 estimate about 30036 more in that range were missed.

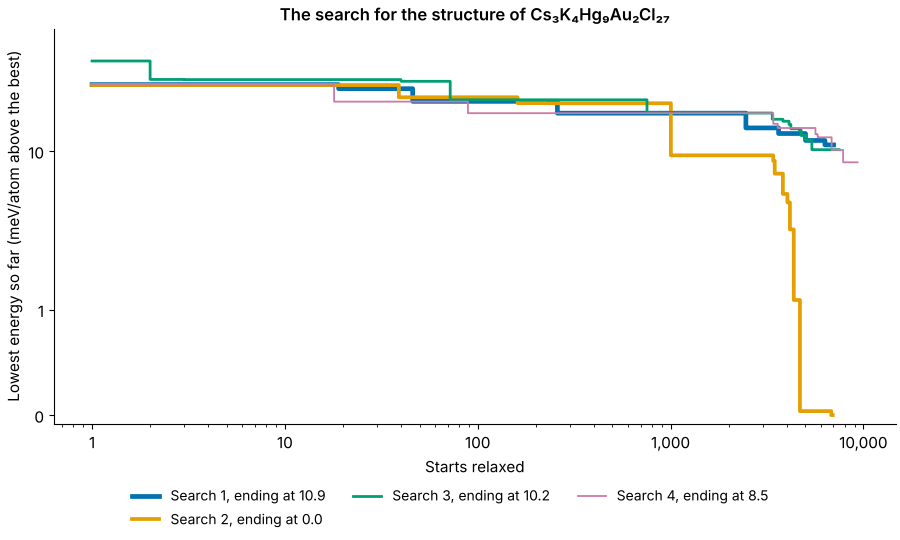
The lowest energy against the number of starts in 4 independent searches, which ended at 10.9, 0.0, 10.2 and 8.5 meV/atom above the lowest state. They were then merged, and 3,960 more starts, not shown, found nothing lower. The energy axis is linear up to 1 meV/atom and logarithmic above.

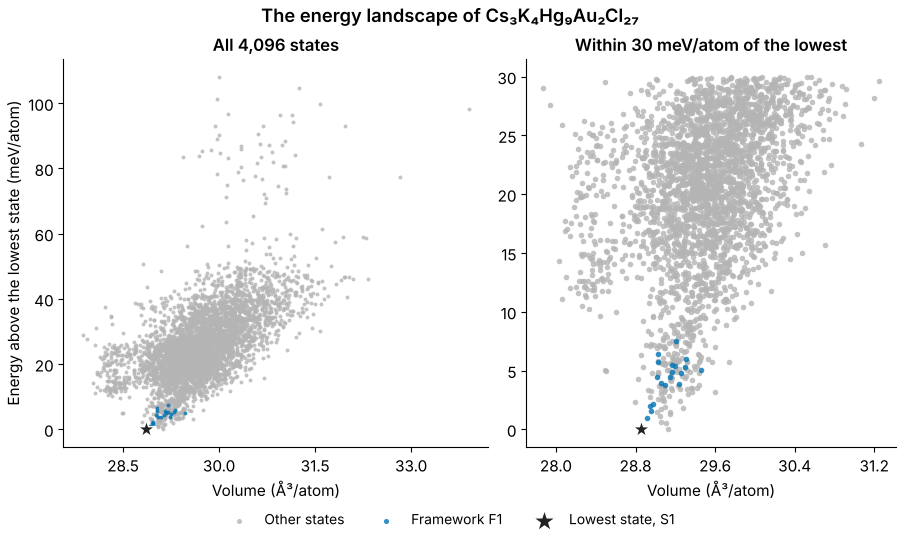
The energy and volume of the 4,096 states that the search relaxed fully, of which 2,811 lie within 30 meV/atom of the lowest. The lowest, S1, has space group P1 and 28.85 Å³/atom. Only the lower starts were followed to the end, so high states are under-counted. A framework's colour marks any state that loosely matches its geometry, in a cell of any size.

## The low-lying structures

S1, with 45 atoms in the cell that was calculated:
P1; a 9.178, b 9.383, c 15.563, α 101.6, β 97.8, γ 91.8
Cs 0.129 0.398 0.781
Cs 0.596 0.720 0.344
Cs 0.450 0.291 0.483
K 0.705 0.116 0.194
K 0.781 0.486 0.051
K 0.021 0.998 0.930
K 0.264 0.823 0.636
Hg 0.644 0.418 0.783
Hg 0.231 0.991 0.201
Hg 0.408 0.744 0.023
Hg 0.311 0.391 0.101
Hg 0.877 0.061 0.561
Hg 0.094 0.718 0.337
Hg 0.951 0.438 0.481
Hg 0.485 0.124 0.916
Hg 0.776 0.698 0.642
Au 0.657 0.934 0.781
Au 0.070 0.203 0.335
Cl 0.922 0.738 0.498
Cl 0.359 0.064 0.059
Cl 0.215 0.385 0.307
Cl 0.739 0.368 0.377
Cl 0.992 0.965 0.124
Cl 0.816 0.119 0.770
Cl 0.456 0.045 0.294
Cl 0.834 0.559 0.874
Cl 0.288 0.842 0.434
Cl 0.447 0.278 0.699
Cl 0.894 0.595 0.245
Cl 0.809 0.391 0.623
Cl 0.541 0.653 0.561
Cl 0.629 0.002 0.531
Cl 0.080 0.340 0.016
Cl 0.126 0.116 0.595
Cl 0.548 0.410 0.180
Cl 0.997 0.763 0.738
Cl 0.274 0.692 0.180
Cl 0.502 0.750 0.798
Cl 0.461 0.423 0.943
Cl 0.180 0.710 0.938
Cl 0.263 0.063 0.819
Cl 0.922 0.018 0.358
Cl 0.725 0.144 0.997
Cl 0.182 0.487 0.569
Cl 0.643 0.783 0.102
Cs has 8 or 11 Cl at 3.36–4.00 Å; K has 7 or 8 Cl at 3.02–3.53 Å; Hg has 2 to 4 Cl at 2.28–2.80 Å (uncounted ones from 2.81); Au has 2 Cl at 2.27–2.29 Å.
Volume 28.85 Å³/atom. Energy 0.0 meV/atom.
By those neighbours, the Cs polyhedra share corners and edges with one another and form sheets; the K polyhedra share corners and edges with one another and form sheets; no two Hg share an anion; no two Au share an anion. All the bonds between cations and anions together form a three-dimensional network.

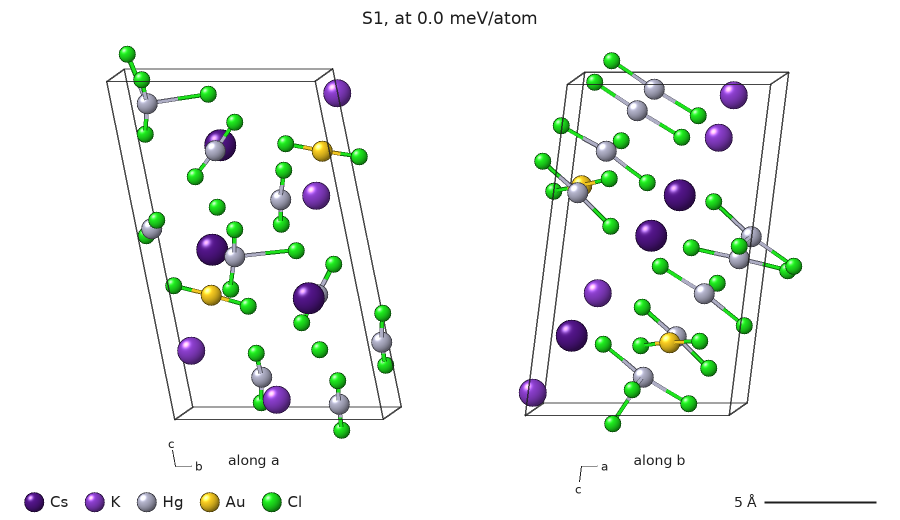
S1, at 0.0 meV/atom, seen along a (left) and along b (right), with its conventional cell outlined. The bonds of Cs and K are left out.

S2, with 45 atoms in the cell that was calculated:
P1; a 9.253, b 9.443, c 15.543, α 101.7, β 98.3, γ 93.0
Cs 0.130 0.364 0.772
Cs 0.584 0.680 0.336
Cs 0.274 0.792 0.630
K 0.696 0.091 0.184
K 0.799 0.470 0.050
K 0.030 0.968 0.937
K 0.478 0.260 0.476
Hg 0.635 0.391 0.775
Hg 0.249 0.970 0.204
Hg 0.421 0.720 0.009
Hg 0.322 0.373 0.093
Hg 0.832 0.048 0.574
Hg 0.035 0.858 0.382
Hg 0.955 0.402 0.451
Hg 0.493 0.103 0.917
Hg 0.767 0.654 0.633
Au 0.666 0.904 0.781
Au 0.088 0.457 0.273
Cl 0.911 0.704 0.493
Cl 0.368 0.036 0.060
Cl 0.269 0.308 0.292
Cl 0.913 0.610 0.248
Cl 0.004 0.953 0.139
Cl 0.841 0.511 0.866
Cl 0.471 0.013 0.301
Cl 0.813 0.098 0.768
Cl 0.267 0.783 0.408
Cl 0.436 0.269 0.678
Cl 0.841 0.999 0.361
Cl 0.809 0.352 0.607
Cl 0.538 0.594 0.545
Cl 0.586 0.970 0.536
Cl 0.089 0.311 0.010
Cl 0.085 0.078 0.586
Cl 0.564 0.388 0.164
Cl 0.980 0.733 0.735
Cl 0.297 0.668 0.155
Cl 0.524 0.712 0.799
Cl 0.473 0.396 0.930
Cl 0.196 0.686 0.917
Cl 0.268 0.041 0.821
Cl 0.727 0.343 0.363
Cl 0.735 0.124 0.993
Cl 0.187 0.423 0.533
Cl 0.662 0.765 0.081
Cs has 9 to 11 Cl at 3.37–3.97 Å; K has 7 or 8 Cl at 3.05–3.53 Å; Hg has 2 or 3 Cl at 2.29–2.79 Å (uncounted ones from 2.80); Au has 2 Cl at 2.26–2.28 Å.
Volume 29.13 Å³/atom. Energy 0.0 meV/atom.
By those neighbours, the Cs polyhedra share corners, edges and faces with one another and form sheets; the K polyhedra share corners and edges with one another and form sheets; no two Hg share an anion; no two Au share an anion. All the bonds between cations and anions together form a three-dimensional network.

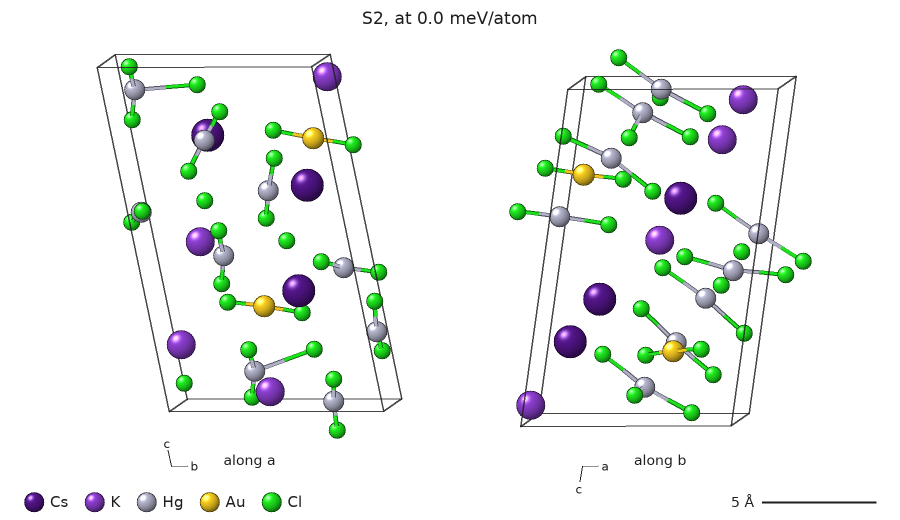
S2, at 0.0 meV/atom, seen along a (left) and along b (right), with its conventional cell outlined. The bonds of Cs and K are left out.

S3, with 45 atoms in the cell that was calculated:
P1; a 9.179, b 9.367, c 15.598, α 101.4, β 98.0, γ 92.0
Cs 0.111 0.373 0.778
Cs 0.578 0.692 0.341
Cs 0.435 0.263 0.482
K 0.692 0.097 0.185
K 0.933 0.606 0.069
K 0.007 0.976 0.921
K 0.252 0.798 0.634
Hg 0.617 0.404 0.791
Hg 0.226 0.970 0.197
Hg 0.401 0.705 0.020
Hg 0.304 0.350 0.095
Hg 0.859 0.035 0.561
Hg 0.073 0.694 0.343
Hg 0.937 0.407 0.479
Hg 0.479 0.100 0.911
Hg 0.766 0.666 0.641
Au 0.640 0.897 0.778
Au 0.056 0.171 0.331
Cl 0.906 0.711 0.496
Cl 0.351 0.033 0.055
Cl 0.201 0.355 0.306
Cl 0.725 0.335 0.376
Cl 0.985 0.950 0.118
Cl 0.432 0.258 0.699
Cl 0.451 0.022 0.292
Cl 0.819 0.542 0.872
Cl 0.274 0.820 0.433
Cl 0.482 0.718 0.798
Cl 0.879 0.562 0.248
Cl 0.795 0.363 0.621
Cl 0.528 0.626 0.562
Cl 0.611 0.974 0.527
Cl 0.070 0.310 0.014
Cl 0.108 0.090 0.593
Cl 0.534 0.386 0.180
Cl 0.990 0.734 0.735
Cl 0.251 0.671 0.176
Cl 0.799 0.080 0.762
Cl 0.440 0.404 0.939
Cl 0.166 0.684 0.940
Cl 0.255 0.039 0.816
Cl 0.907 0.984 0.351
Cl 0.716 0.130 0.990
Cl 0.168 0.461 0.566
Cl 0.634 0.755 0.103
Cs has 8 or 11 Cl at 3.34–3.98 Å; K has 7 or 8 Cl at 3.02–3.55 Å; Hg has 2 or 4 Cl at 2.28–2.79 Å (uncounted ones from 2.81); Au has 2 Cl at 2.27–2.28 Å.
Volume 28.87 Å³/atom. Energy 0.0 meV/atom.
By those neighbours, the Cs polyhedra share corners and edges with one another and form sheets; the K polyhedra share corners and edges with one another and form sheets; no two Hg share an anion; no two Au share an anion. All the bonds between cations and anions together form a three-dimensional network.

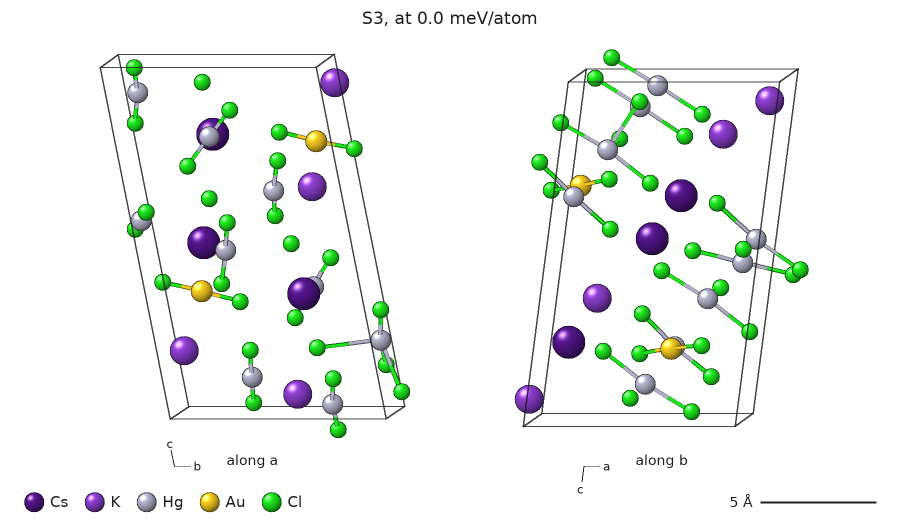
S3, at 0.0 meV/atom, seen along a (left) and along b (right), with its conventional cell outlined. The bonds of Cs and K are left out.

S4, with 45 atoms in the cell that was calculated:
P1; a 9.242, b 9.431, c 15.562, α 101.6, β 98.2, γ 93.2
Cs 0.123 0.351 0.770
Cs 0.584 0.681 0.339
Cs 0.003 0.942 0.934
K 0.695 0.093 0.186
K 0.799 0.472 0.051
K 0.259 0.774 0.625
K 0.481 0.265 0.478
Hg 0.631 0.400 0.776
Hg 0.256 0.973 0.208
Hg 0.429 0.719 0.008
Hg 0.322 0.373 0.093
Hg 0.838 0.043 0.573
Hg 0.042 0.860 0.384
Hg 0.956 0.403 0.452
Hg 0.486 0.098 0.912
Hg 0.767 0.651 0.631
Au 0.652 0.903 0.771
Au 0.093 0.460 0.274
Cl 0.909 0.702 0.491
Cl 0.365 0.032 0.061
Cl 0.274 0.313 0.295
Cl 0.918 0.613 0.248
Cl 0.005 0.958 0.157
Cl 0.838 0.523 0.866
Cl 0.478 0.016 0.306
Cl 0.803 0.099 0.765
Cl 0.270 0.781 0.421
Cl 0.435 0.274 0.678
Cl 0.849 0.002 0.364
Cl 0.809 0.349 0.604
Cl 0.532 0.602 0.549
Cl 0.590 0.974 0.535
Cl 0.089 0.317 0.011
Cl 0.093 0.063 0.590
Cl 0.563 0.392 0.165
Cl 0.990 0.721 0.725
Cl 0.306 0.675 0.155
Cl 0.505 0.709 0.784
Cl 0.472 0.392 0.929
Cl 0.207 0.666 0.914
Cl 0.271 0.024 0.810
Cl 0.730 0.344 0.362
Cl 0.723 0.132 0.996
Cl 0.186 0.428 0.537
Cl 0.673 0.772 0.074
Cs has 8 to 11 Cl at 3.29–3.96 Å (uncounted ones from 4.03); K has 7 or 8 Cl at 3.08–3.54 Å; Hg has 2 or 3 Cl at 2.29–2.78 Å (uncounted ones from 2.78); Au has 2 Cl at 2.26–2.28 Å.
Volume 29.11 Å³/atom. Energy +0.6 meV/atom.
By those neighbours, the Cs polyhedra share edges and faces with one another and form isolated groups and chains; the K polyhedra share corners and edges with one another and form chains; no two Hg share an anion; no two Au share an anion. All the bonds between cations and anions together form a three-dimensional network.

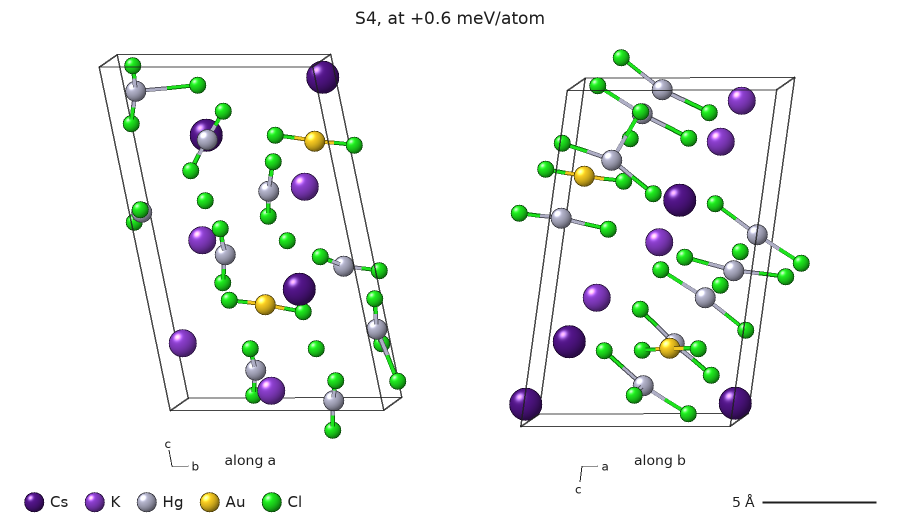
S4, at +0.6 meV/atom, seen along a (left) and along b (right), with its conventional cell outlined. The bonds of Cs and K are left out.

S5, with 45 atoms in the cell that was calculated:
P1; a 9.226, b 9.413, c 15.576, α 101.4, β 98.0, γ 93.5
Cs 0.126 0.368 0.768
Cs 0.581 0.675 0.336
Cs 0.275 0.794 0.630
K 0.702 0.099 0.180
K 0.956 0.601 0.067
K 0.028 0.974 0.931
K 0.476 0.258 0.476
Hg 0.624 0.387 0.782
Hg 0.257 0.968 0.201
Hg 0.421 0.706 0.008
Hg 0.335 0.357 0.093
Hg 0.831 0.044 0.572
Hg 0.036 0.858 0.383
Hg 0.952 0.402 0.452
Hg 0.497 0.105 0.913
Hg 0.770 0.648 0.636
Au 0.662 0.891 0.780
Au 0.093 0.452 0.278
Cl 0.909 0.706 0.496
Cl 0.372 0.033 0.058
Cl 0.278 0.307 0.292
Cl 0.913 0.601 0.257
Cl 0.009 0.949 0.136
Cl 0.837 0.497 0.870
Cl 0.478 0.013 0.300
Cl 0.813 0.082 0.763
Cl 0.268 0.783 0.410
Cl 0.433 0.265 0.678
Cl 0.843 0.997 0.357
Cl 0.807 0.349 0.606
Cl 0.539 0.593 0.549
Cl 0.583 0.968 0.533
Cl 0.094 0.306 0.023
Cl 0.085 0.079 0.584
Cl 0.579 0.398 0.157
Cl 0.984 0.724 0.738
Cl 0.290 0.667 0.158
Cl 0.515 0.704 0.802
Cl 0.451 0.400 0.925
Cl 0.183 0.682 0.930
Cl 0.271 0.042 0.821
Cl 0.724 0.340 0.364
Cl 0.738 0.134 0.988
Cl 0.185 0.426 0.532
Cl 0.663 0.764 0.079
Cs has 9 or 10 Cl at 3.40–3.92 Å; K has 7 or 8 Cl at 3.04–3.45 Å; Hg has 2 or 3 Cl at 2.29–2.75 Å (uncounted ones from 2.80); Au has 2 Cl at 2.26–2.28 Å.
Volume 29.05 Å³/atom. Energy +0.6 meV/atom.
By those neighbours, the Cs polyhedra share corners, edges and faces with one another and form sheets; the K polyhedra share corners and edges with one another and form sheets; no two Hg share an anion; no two Au share an anion. All the bonds between cations and anions together form a three-dimensional network.

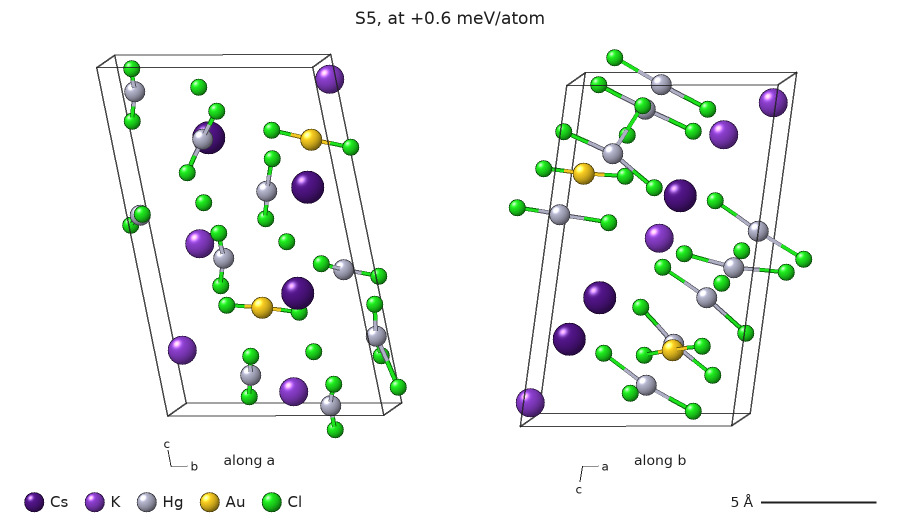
S5, at +0.6 meV/atom, seen along a (left) and along b (right), with its conventional cell outlined. The bonds of Cs and K are left out.

S6, with 45 atoms in the cell that was calculated:
P1; a 9.192, b 9.336, c 15.634, α 101.3, β 97.6, γ 92.4
Cs 0.128 0.394 0.776
Cs 0.603 0.727 0.342
Cs 0.005 0.981 0.927
K 0.711 0.126 0.202
K 0.782 0.493 0.049
K 0.261 0.813 0.627
K 0.467 0.308 0.487
Hg 0.633 0.428 0.778
Hg 0.238 0.999 0.211
Hg 0.413 0.745 0.029
Hg 0.315 0.391 0.101
Hg 0.864 0.063 0.559
Hg 0.100 0.700 0.333
Hg 0.948 0.434 0.477
Hg 0.486 0.125 0.918
Hg 0.776 0.692 0.635
Au 0.641 0.923 0.774
Au 0.080 0.212 0.344
Cl 0.921 0.735 0.494
Cl 0.357 0.061 0.063
Cl 0.237 0.391 0.320
Cl 0.725 0.371 0.382
Cl 0.996 0.959 0.140
Cl 0.790 0.116 0.761
Cl 0.460 0.065 0.305
Cl 0.832 0.555 0.871
Cl 0.286 0.839 0.429
Cl 0.440 0.297 0.685
Cl 0.899 0.571 0.245
Cl 0.808 0.388 0.620
Cl 0.540 0.649 0.555
Cl 0.614 0.016 0.522
Cl 0.082 0.348 0.022
Cl 0.114 0.105 0.600
Cl 0.550 0.415 0.178
Cl 0.999 0.752 0.729
Cl 0.284 0.698 0.184
Cl 0.493 0.732 0.791
Cl 0.465 0.421 0.940
Cl 0.189 0.688 0.941
Cl 0.277 0.059 0.812
Cl 0.923 0.030 0.364
Cl 0.719 0.150 0.005
Cl 0.184 0.472 0.558
Cl 0.649 0.792 0.105
Cs has 8 to 11 Cl at 3.30–3.94 Å (uncounted ones from 4.03); K has 7 or 8 Cl at 3.04–3.63 Å; Hg has 2 to 4 Cl at 2.29–2.80 Å (uncounted ones from 2.81); Au has 2 Cl at 2.27–2.28 Å.
Volume 28.92 Å³/atom. Energy +0.9 meV/atom.
By those neighbours, the Cs polyhedra share edges with one another and form isolated groups and chains; the K polyhedra share corners and edges with one another and form chains; no two Hg share an anion; no two Au share an anion. All the bonds between cations and anions together form a three-dimensional network.

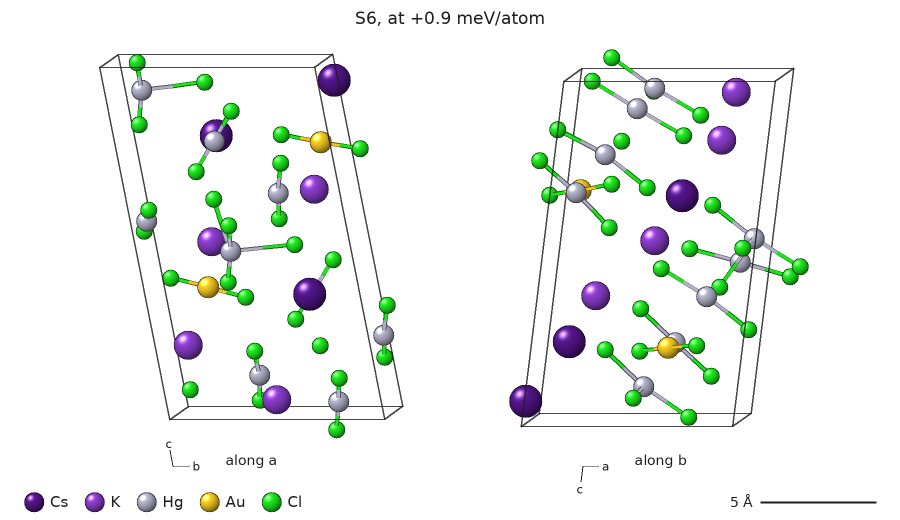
S6, at +0.9 meV/atom, seen along a (left) and along b (right), with its conventional cell outlined. The bonds of Cs and K are left out.

S7, with 45 atoms in the cell that was calculated:
P1; a 9.205, b 9.385, c 15.635, α 100.8, β 98.3, γ 93.6
Cs 0.111 0.355 0.771
Cs 0.578 0.671 0.340
Cs 0.445 0.255 0.484
K 0.695 0.080 0.176
K 0.928 0.582 0.069
K 0.026 0.959 0.919
K 0.246 0.787 0.630
Hg 0.582 0.530 0.839
Hg 0.227 0.959 0.193
Hg 0.383 0.699 0.027
Hg 0.308 0.329 0.099
Hg 0.879 0.022 0.546
Hg 0.083 0.684 0.343
Hg 0.944 0.393 0.474
Hg 0.494 0.090 0.890
Hg 0.780 0.651 0.645
Au 0.639 0.148 0.729
Au 0.070 0.164 0.326
Cl 0.912 0.699 0.500
Cl 0.354 0.014 0.047
Cl 0.216 0.353 0.304
Cl 0.732 0.316 0.369
Cl 0.985 0.930 0.114
Cl 0.455 0.296 0.708
Cl 0.452 0.014 0.288
Cl 0.810 0.445 0.876
Cl 0.287 0.807 0.435
Cl 0.427 0.709 0.813
Cl 0.882 0.555 0.252
Cl 0.808 0.343 0.610
Cl 0.537 0.627 0.577
Cl 0.629 0.964 0.510
Cl 0.068 0.287 0.027
Cl 0.129 0.083 0.584
Cl 0.546 0.372 0.174
Cl 0.002 0.698 0.743
Cl 0.252 0.659 0.180
Cl 0.832 0.010 0.743
Cl 0.428 0.388 0.941
Cl 0.146 0.657 0.947
Cl 0.262 0.031 0.805
Cl 0.921 0.971 0.344
Cl 0.723 0.096 0.975
Cl 0.180 0.454 0.557
Cl 0.629 0.739 0.094
Cs has 9 or 10 Cl at 3.35–4.08 Å (uncounted ones from 4.10); K has 7 or 8 Cl at 3.00–3.46 Å; Hg has 2 to 4 Cl at 2.29–2.77 Å (uncounted ones from 2.81); Au has 2 Cl at 2.27–2.28 Å.
Volume 29.04 Å³/atom. Energy +1.1 meV/atom.
By those neighbours, the Cs polyhedra share corners, edges and faces with one another and form sheets; the K polyhedra share corners and edges with one another and form sheets; no two Hg share an anion; no two Au share an anion. All the bonds between cations and anions together form a three-dimensional network.

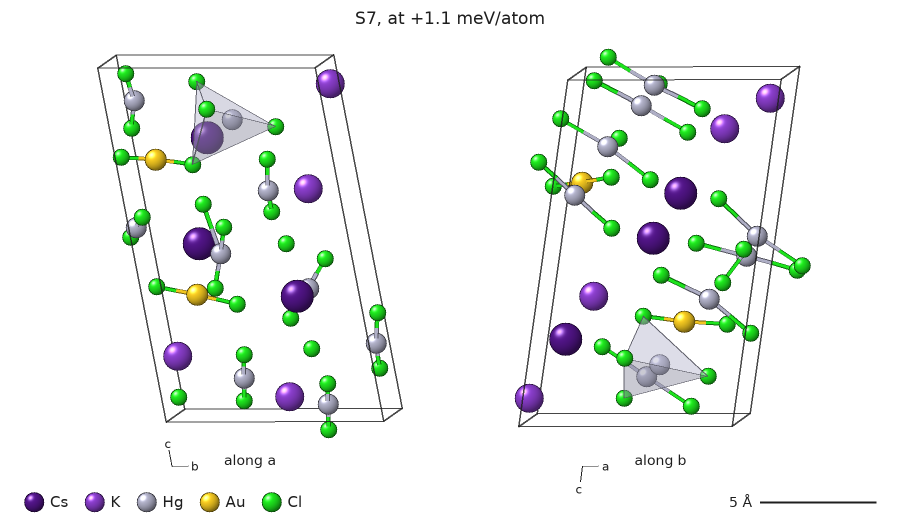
S7, at +1.1 meV/atom, seen along a (left) and along b (right), with its conventional cell outlined. Polyhedra are drawn round Hg where four to nine neighbours enclose it, and the bonds of Cs and K are left out.

S8, with 45 atoms in the cell that was calculated:
P1; a 9.188, b 9.454, c 15.620, α 101.3, β 98.4, γ 92.9
Cs 0.135 0.372 0.770
Cs 0.591 0.687 0.333
Cs 0.268 0.803 0.636
K 0.690 0.083 0.178
K 0.916 0.581 0.056
K 0.015 0.963 0.927
K 0.455 0.260 0.477
Hg 0.228 0.952 0.197
Hg 0.396 0.687 0.016
Hg 0.676 0.189 0.721
Hg 0.299 0.335 0.102
Hg 0.870 0.999 0.530
Hg 0.083 0.651 0.327
Hg 0.952 0.388 0.471
Hg 0.474 0.096 0.916
Hg 0.767 0.638 0.645
Au 0.641 0.590 0.842
Au 0.057 0.145 0.331
Cl 0.909 0.699 0.499
Cl 0.352 0.016 0.055
Cl 0.212 0.332 0.318
Cl 0.728 0.318 0.378
Cl 0.985 0.926 0.118
Cl 0.443 0.260 0.682
Cl 0.450 0.019 0.296
Cl 0.804 0.421 0.860
Cl 0.278 0.788 0.418
Cl 0.474 0.755 0.831
Cl 0.879 0.522 0.239
Cl 0.810 0.339 0.613
Cl 0.538 0.600 0.557
Cl 0.614 0.972 0.519
Cl 0.056 0.288 0.032
Cl 0.115 0.088 0.566
Cl 0.528 0.367 0.190
Cl 0.981 0.705 0.746
Cl 0.248 0.656 0.175
Cl 0.868 0.045 0.746
Cl 0.422 0.391 0.955
Cl 0.153 0.666 0.942
Cl 0.249 0.051 0.820
Cl 0.897 0.956 0.339
Cl 0.719 0.108 0.980
Cl 0.187 0.445 0.553
Cl 0.629 0.743 0.102
Cs has 8 to 11 Cl at 3.36–3.92 Å; K has 7 or 8 Cl at 3.09–3.58 Å; Hg has 2 or 4 Cl at 2.28–2.79 Å (uncounted ones from 2.77); Au has 2 Cl at 2.26–2.29 Å.
Volume 29.14 Å³/atom. Energy +1.3 meV/atom.
By those neighbours, the Cs polyhedra share corners and edges with one another and form sheets; the K polyhedra share corners and edges with one another and form sheets; no two Hg share an anion; no two Au share an anion. All the bonds between cations and anions together form a three-dimensional network.

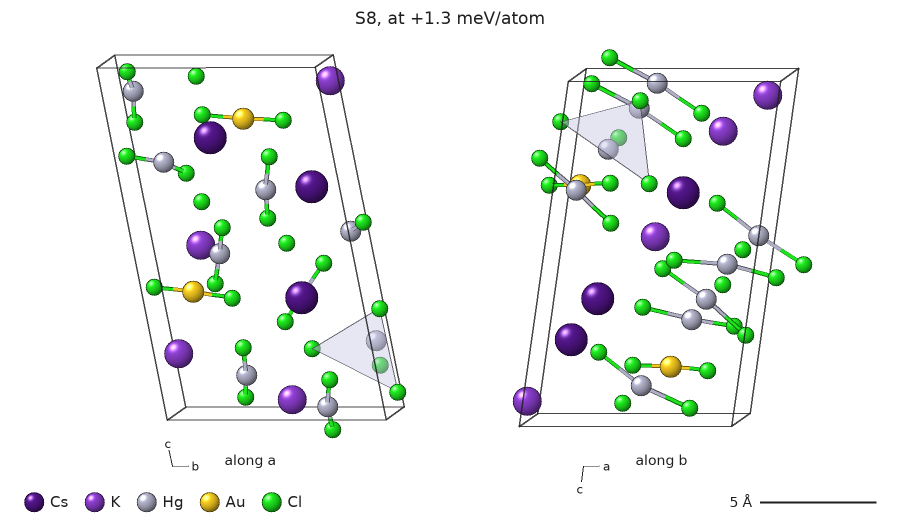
S8, at +1.3 meV/atom, seen along a (left) and along b (right), with its conventional cell outlined. Polyhedra are drawn round Hg where four to nine neighbours enclose it, and the bonds of Cs and K are left out.

S9, with 45 atoms in the cell that was calculated:
P1; a 9.178, b 9.403, c 15.633, α 101.1, β 97.4, γ 94.3
Cs 0.118 0.360 0.763
Cs 0.581 0.675 0.337
Cs 0.999 0.952 0.925
K 0.704 0.103 0.176
K 0.956 0.595 0.067
K 0.258 0.777 0.622
K 0.478 0.262 0.476
Hg 0.618 0.397 0.780
Hg 0.264 0.966 0.200
Hg 0.426 0.704 0.001
Hg 0.341 0.358 0.094
Hg 0.835 0.041 0.568
Hg 0.045 0.864 0.385
Hg 0.953 0.403 0.449
Hg 0.490 0.102 0.904
Hg 0.769 0.646 0.631
Au 0.641 0.887 0.768
Au 0.102 0.457 0.280
Cl 0.906 0.704 0.492
Cl 0.371 0.030 0.055
Cl 0.286 0.312 0.293
Cl 0.922 0.607 0.259
Cl 0.010 0.943 0.148
Cl 0.831 0.513 0.867
Cl 0.485 0.015 0.299
Cl 0.794 0.083 0.755
Cl 0.271 0.783 0.421
Cl 0.432 0.269 0.675
Cl 0.855 0.005 0.358
Cl 0.806 0.347 0.600
Cl 0.531 0.601 0.552
Cl 0.585 0.971 0.528
Cl 0.095 0.305 0.032
Cl 0.092 0.065 0.587
Cl 0.587 0.407 0.154
Cl 0.993 0.715 0.725
Cl 0.301 0.671 0.156
Cl 0.489 0.697 0.786
Cl 0.443 0.394 0.920
Cl 0.183 0.660 0.929
Cl 0.274 0.023 0.806
Cl 0.726 0.341 0.360
Cl 0.726 0.155 0.985
Cl 0.184 0.430 0.533
Cl 0.673 0.775 0.058
Cs has 8 to 11 Cl at 3.33–4.09 Å (uncounted ones from 4.18); K has 7 or 8 Cl at 3.03–3.53 Å; Hg has 2 to 4 Cl at 2.30–2.79 Å (uncounted ones from 2.81); Au has 2 Cl at 2.26–2.28 Å.
Volume 29.02 Å³/atom. Energy +1.5 meV/atom.
By those neighbours, the Cs polyhedra share edges with one another and form isolated groups and chains; the K polyhedra share edges with one another and form isolated groups; no two Hg share an anion; no two Au share an anion. All the bonds between cations and anions together form a three-dimensional network.

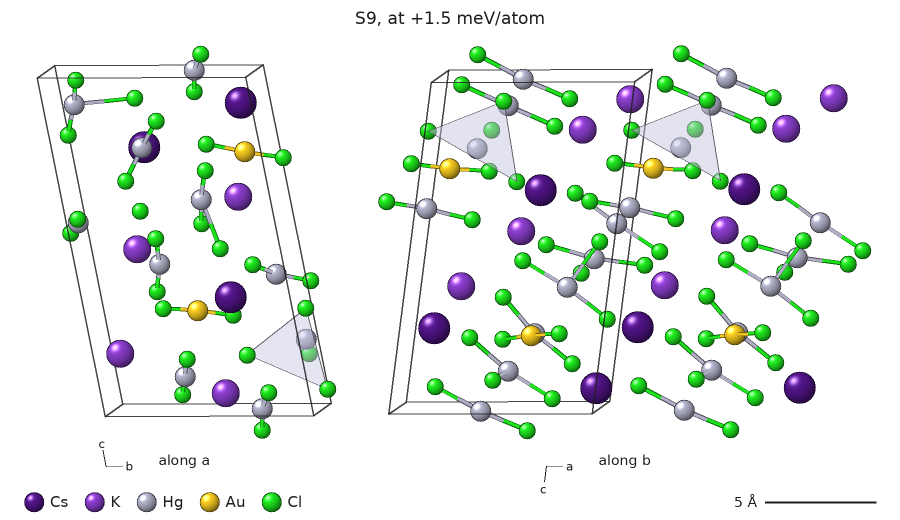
S9, at +1.5 meV/atom, seen along a (left) and along b (right), with its conventional cell outlined. Polyhedra are drawn round Hg where four to nine neighbours enclose it, and the bonds of Cs and K are left out.

S10, with 45 atoms in the cell that was calculated:
P1; a 9.150, b 9.510, c 15.593, α 101.9, β 97.9, γ 92.2
Cs 0.124 0.362 0.771
Cs 0.594 0.685 0.330
Cs 0.264 0.802 0.631
K 0.692 0.080 0.178
K 0.931 0.585 0.052
K 0.011 0.961 0.924
K 0.458 0.262 0.478
Hg 0.232 0.954 0.197
Hg 0.402 0.678 0.018
Hg 0.671 0.185 0.720
Hg 0.302 0.329 0.101
Hg 0.869 0.996 0.528
Hg 0.079 0.651 0.325
Hg 0.953 0.387 0.473
Hg 0.479 0.090 0.915
Hg 0.760 0.639 0.644
Au 0.661 0.600 0.834
Au 0.057 0.142 0.331
Cl 0.912 0.698 0.493
Cl 0.357 0.013 0.055
Cl 0.211 0.329 0.321
Cl 0.733 0.320 0.377
Cl 0.990 0.925 0.117
Cl 0.439 0.259 0.683
Cl 0.453 0.017 0.296
Cl 0.791 0.413 0.866
Cl 0.276 0.787 0.413
Cl 0.537 0.788 0.803
Cl 0.883 0.519 0.234
Cl 0.803 0.338 0.613
Cl 0.538 0.600 0.549
Cl 0.613 0.970 0.518
Cl 0.059 0.285 0.031
Cl 0.113 0.087 0.563
Cl 0.529 0.363 0.190
Cl 0.979 0.702 0.741
Cl 0.256 0.656 0.169
Cl 0.869 0.045 0.744
Cl 0.419 0.389 0.954
Cl 0.168 0.672 0.933
Cl 0.253 0.046 0.821
Cl 0.897 0.954 0.336
Cl 0.723 0.114 0.983
Cl 0.185 0.443 0.558
Cl 0.638 0.740 0.099
Cs has 8 to 11 Cl at 3.36–3.92 Å; K has 7 or 8 Cl at 3.09–3.50 Å; Hg has 2 to 4 Cl at 2.28–2.80 Å (uncounted ones from 2.79); Au has 2 Cl at 2.26–2.29 Å.
Volume 29.15 Å³/atom. Energy +1.5 meV/atom.
By those neighbours, the Cs polyhedra share corners and edges with one another and form sheets; the K polyhedra share corners and edges with one another and form sheets; no two Hg share an anion; no two Au share an anion. All the bonds between cations and anions together form a three-dimensional network.

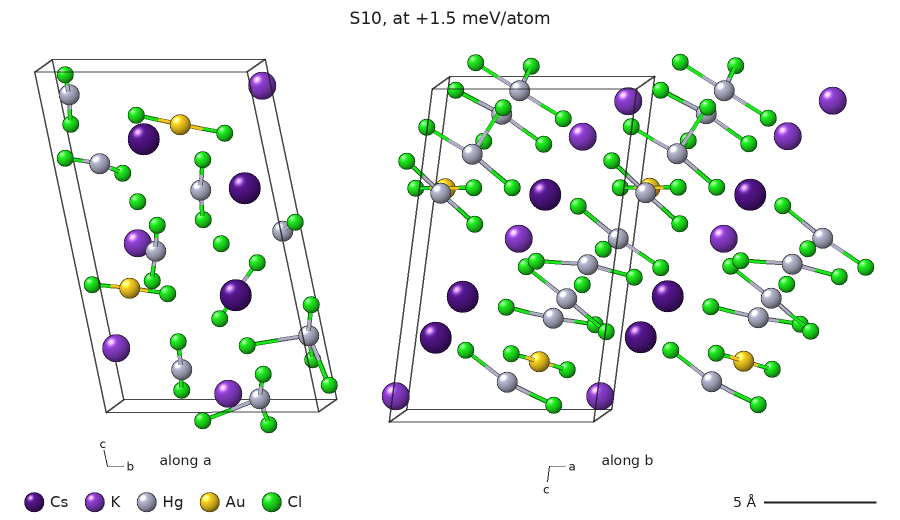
S10, at +1.5 meV/atom, seen along a (left) and along b (right), with its conventional cell outlined. The bonds of Cs and K are left out.

S11, with 45 atoms in the cell that was calculated:
P1; a 9.181, b 9.359, c 15.638, α 101.4, β 97.5, γ 92.2
Cs 0.116 0.369 0.775
Cs 0.589 0.699 0.340
Cs 0.999 0.966 0.920
K 0.700 0.104 0.195
K 0.939 0.610 0.071
K 0.252 0.786 0.629
K 0.459 0.283 0.487
Hg 0.617 0.403 0.787
Hg 0.235 0.977 0.207
Hg 0.410 0.705 0.024
Hg 0.315 0.354 0.099
Hg 0.853 0.035 0.558
Hg 0.084 0.680 0.341
Hg 0.940 0.403 0.477
Hg 0.487 0.103 0.915
Hg 0.768 0.660 0.637
Au 0.630 0.888 0.773
Au 0.073 0.180 0.342
Cl 0.909 0.708 0.495
Cl 0.355 0.031 0.060
Cl 0.228 0.362 0.322
Cl 0.719 0.342 0.381
Cl 0.991 0.951 0.134
Cl 0.431 0.274 0.686
Cl 0.455 0.039 0.304
Cl 0.823 0.524 0.875
Cl 0.278 0.815 0.432
Cl 0.482 0.703 0.796
Cl 0.890 0.548 0.249
Cl 0.798 0.360 0.619
Cl 0.531 0.624 0.557
Cl 0.604 0.990 0.518
Cl 0.077 0.318 0.027
Cl 0.103 0.078 0.599
Cl 0.547 0.393 0.178
Cl 0.992 0.720 0.730
Cl 0.262 0.678 0.181
Cl 0.776 0.079 0.754
Cl 0.444 0.400 0.937
Cl 0.176 0.668 0.943
Cl 0.277 0.036 0.811
Cl 0.915 0.996 0.359
Cl 0.717 0.140 0.001
Cl 0.175 0.446 0.558
Cl 0.642 0.762 0.104
Cs has 8 to 11 Cl at 3.34–4.00 Å; K has 7 or 8 Cl at 3.03–3.54 Å; Hg has 2 to 4 Cl at 2.28–2.80 Å (uncounted ones from 2.81); Au has 2 Cl at 2.28 Å.
Volume 28.96 Å³/atom. Energy +1.5 meV/atom.
By those neighbours, the Cs polyhedra share edges with one another and form isolated groups and chains; the K polyhedra share edges with one another and form isolated groups; the Hg polyhedra share corners with one another and form isolated groups; no two Au share an anion. All the bonds between cations and anions together form a three-dimensional network.

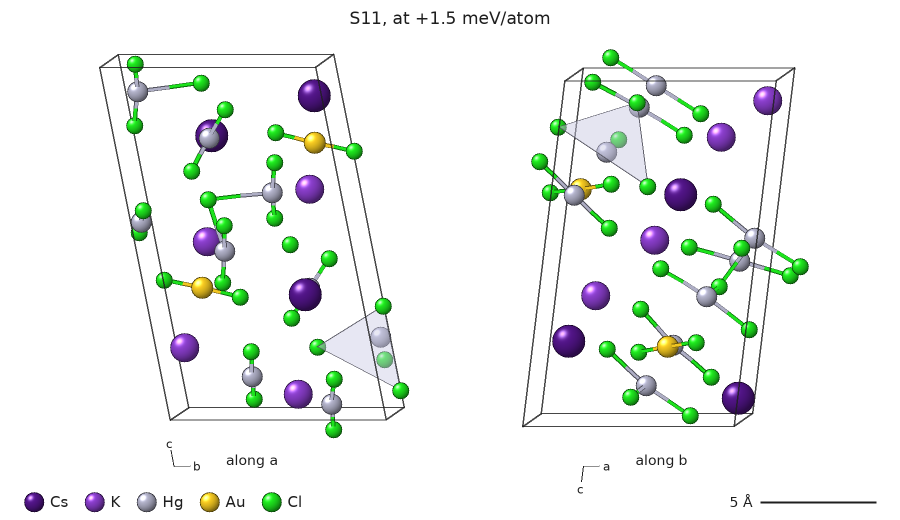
S11, at +1.5 meV/atom, seen along a (left) and along b (right), with its conventional cell outlined. Polyhedra are drawn round Hg where four to nine neighbours enclose it, and the bonds of Cs and K are left out.

S12, with 45 atoms in the cell that was calculated:
P1; a 9.234, b 9.450, c 15.525, α 100.8, β 99.0, γ 94.0
Cs 0.673 0.061 0.213
Cs 0.115 0.362 0.792
Cs 0.956 0.917 0.914
K 0.778 0.483 0.069
K 0.550 0.627 0.369
K 0.265 0.773 0.632
K 0.314 0.141 0.488
Hg 0.569 0.433 0.794
Hg 0.216 0.881 0.168
Hg 0.407 0.697 0.978
Hg 0.299 0.324 0.098
Hg 0.848 0.006 0.520
Hg 0.007 0.761 0.344
Hg 0.929 0.380 0.452
Hg 0.482 0.081 0.907
Hg 0.760 0.651 0.641
Au 0.727 0.121 0.689
Au 0.164 0.287 0.271
Cl 0.877 0.699 0.486
Cl 0.344 0.027 0.053
Cl 0.346 0.142 0.295
Cl 0.976 0.429 0.257
Cl 0.987 0.960 0.139
Cl 0.407 0.254 0.691
Cl 0.681 0.333 0.397
Cl 0.808 0.518 0.871
Cl 0.250 0.788 0.418
Cl 0.402 0.647 0.797
Cl 0.782 0.723 0.248
Cl 0.799 0.316 0.632
Cl 0.521 0.591 0.567
Cl 0.600 0.965 0.449
Cl 0.064 0.293 0.015
Cl 0.080 0.045 0.614
Cl 0.530 0.397 0.184
Cl 0.996 0.688 0.721
Cl 0.410 0.746 0.200
Cl 0.654 0.926 0.743
Cl 0.446 0.389 0.946
Cl 0.155 0.651 0.980
Cl 0.260 0.006 0.813
Cl 0.979 0.072 0.385
Cl 0.715 0.145 0.992
Cl 0.169 0.437 0.524
Cl 0.656 0.777 0.022
Cs has 10 or 11 Cl at 3.41–4.07 Å; K has 7 or 8 Cl at 3.07–3.41 Å; Hg has 2 or 3 Cl at 2.30–2.76 Å (uncounted ones from 2.80); Au has 2 Cl at 2.27–2.29 Å.
Volume 29.05 Å³/atom. Energy +1.7 meV/atom.
By those neighbours, the Cs polyhedra share corners, edges and faces with one another and form sheets; the K polyhedra share corners and edges with one another and form chains; the Hg polyhedra share corners with one another and form isolated groups; no two Au share an anion. All the bonds between cations and anions together form a three-dimensional network.

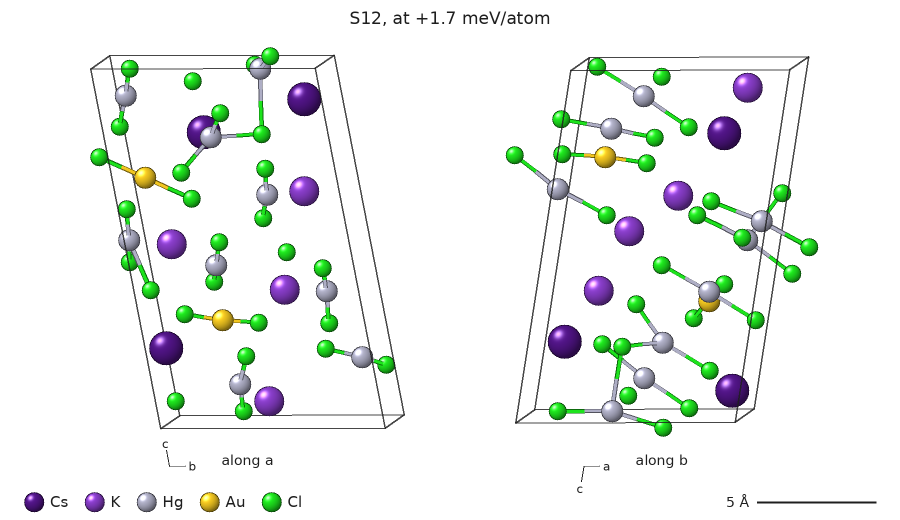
S12, at +1.7 meV/atom, seen along a (left) and along b (right), with its conventional cell outlined. The bonds of Cs and K are left out.

S13, with 45 atoms in the cell that was calculated:
P1; a 9.264, b 9.446, c 15.697, α 103.2, β 98.0, γ 93.8
Cs 0.717 0.135 0.162
Cs 0.140 0.369 0.772
Cs 0.454 0.270 0.480
K 0.910 0.577 0.059
K 0.569 0.726 0.307
K 0.022 0.958 0.919
K 0.243 0.799 0.627
Hg 0.223 0.955 0.189
Hg 0.393 0.688 0.014
Hg 0.688 0.184 0.722
Hg 0.287 0.343 0.112
Hg 0.883 0.994 0.523
Hg 0.077 0.644 0.331
Hg 0.966 0.397 0.485
Hg 0.460 0.087 0.901
Hg 0.776 0.655 0.661
Au 0.626 0.589 0.840
Au 0.048 0.124 0.327
Cl 0.917 0.693 0.505
Cl 0.353 0.028 0.044
Cl 0.180 0.328 0.318
Cl 0.757 0.300 0.382
Cl 0.986 0.919 0.106
Cl 0.453 0.249 0.698
Cl 0.449 0.021 0.281
Cl 0.805 0.439 0.859
Cl 0.293 0.746 0.423
Cl 0.442 0.733 0.827
Cl 0.858 0.536 0.244
Cl 0.810 0.344 0.618
Cl 0.540 0.640 0.589
Cl 0.629 0.958 0.499
Cl 0.044 0.280 0.041
Cl 0.129 0.078 0.562
Cl 0.496 0.396 0.220
Cl 0.006 0.703 0.746
Cl 0.235 0.660 0.179
Cl 0.879 0.039 0.734
Cl 0.413 0.380 0.969
Cl 0.149 0.659 0.947
Cl 0.238 0.035 0.803
Cl 0.909 0.918 0.331
Cl 0.714 0.102 0.940
Cl 0.194 0.461 0.573
Cl 0.624 0.748 0.099
Cs has 9 or 10 Cl at 3.36–4.01 Å; K has 7 or 8 Cl at 3.05–3.62 Å; Hg has 2 or 3 Cl at 2.29–2.76 Å (uncounted ones from 2.77); Au has 2 Cl at 2.26–2.28 Å.
Volume 29.27 Å³/atom. Energy +1.8 meV/atom.
By those neighbours, the Cs polyhedra share corners, edges and faces with one another and form chains; the K polyhedra share corners and edges with one another and form a three-dimensional network; no two Hg share an anion; no two Au share an anion. All the bonds between cations and anions together form a three-dimensional network.

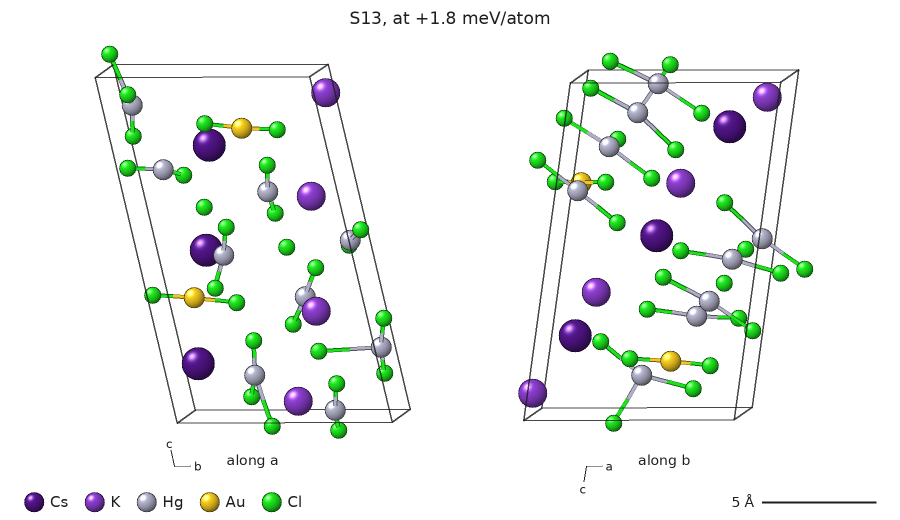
S13, at +1.8 meV/atom, seen along a (left) and along b (right), with its conventional cell outlined. The bonds of Cs and K are left out.

S14, with 45 atoms in the cell that was calculated:
P1; a 9.175, b 9.406, c 15.684, α 100.9, β 98.2, γ 93.6
Cs 0.143 0.374 0.767
Cs 0.597 0.680 0.334
Cs 0.273 0.806 0.632
K 0.694 0.078 0.179
K 0.772 0.458 0.039
K 0.012 0.949 0.929
K 0.454 0.257 0.475
Hg 0.226 0.949 0.199
Hg 0.386 0.696 0.015
Hg 0.677 0.185 0.716
Hg 0.301 0.344 0.098
Hg 0.873 0.000 0.529
Hg 0.097 0.647 0.318
Hg 0.949 0.391 0.466
Hg 0.467 0.091 0.914
Hg 0.774 0.637 0.645
Au 0.638 0.594 0.833
Au 0.062 0.153 0.329
Cl 0.911 0.700 0.498
Cl 0.350 0.017 0.054
Cl 0.224 0.336 0.312
Cl 0.723 0.321 0.374
Cl 0.986 0.912 0.121
Cl 0.445 0.256 0.677
Cl 0.452 0.017 0.293
Cl 0.806 0.429 0.845
Cl 0.283 0.790 0.415
Cl 0.466 0.755 0.828
Cl 0.885 0.519 0.238
Cl 0.816 0.336 0.608
Cl 0.542 0.597 0.559
Cl 0.617 0.970 0.517
Cl 0.059 0.286 0.029
Cl 0.119 0.090 0.565
Cl 0.541 0.369 0.176
Cl 0.991 0.706 0.743
Cl 0.269 0.649 0.179
Cl 0.868 0.043 0.746
Cl 0.434 0.388 0.949
Cl 0.142 0.652 0.946
Cl 0.242 0.046 0.818
Cl 0.898 0.967 0.340
Cl 0.716 0.108 0.978
Cl 0.187 0.446 0.544
Cl 0.627 0.746 0.090
Cs has 8 to 11 Cl at 3.37–4.03 Å; K has 7 or 8 Cl at 3.06–3.61 Å; Hg has 2 or 4 Cl at 2.29–2.79 Å (uncounted ones from 2.79); Au has 2 Cl at 2.26–2.29 Å.
Volume 29.10 Å³/atom. Energy +1.9 meV/atom.
By those neighbours, the Cs polyhedra share corners and edges with one another and form sheets; the K polyhedra share corners and edges with one another and form sheets; no two Hg share an anion; no two Au share an anion. All the bonds between cations and anions together form a three-dimensional network.

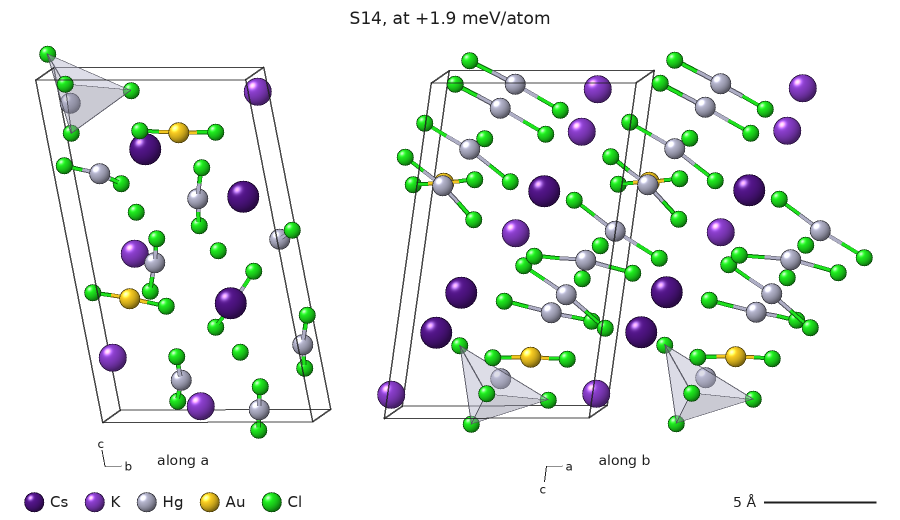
S14, at +1.9 meV/atom, seen along a (left) and along b (right), with its conventional cell outlined. Polyhedra are drawn round Hg where four to nine neighbours enclose it, and the bonds of Cs and K are left out.

S15, with 45 atoms in the cell that was calculated:
P1; a 9.178, b 9.387, c 15.641, α 101.0, β 98.9, γ 92.7
Cs 0.130 0.354 0.762
Cs 0.582 0.676 0.336
Cs 0.286 0.811 0.639
K 0.692 0.082 0.185
K 0.912 0.575 0.059
K 0.967 0.938 0.911
K 0.453 0.251 0.485
Hg 0.219 0.954 0.201
Hg 0.386 0.705 0.033
Hg 0.686 0.260 0.753
Hg 0.294 0.330 0.107
Hg 0.855 0.014 0.547
Hg 0.070 0.666 0.336
Hg 0.944 0.389 0.470
Hg 0.476 0.066 0.911
Hg 0.769 0.645 0.641
Au 0.516 0.592 0.869
Au 0.062 0.150 0.329
Cl 0.908 0.693 0.492
Cl 0.362 0.013 0.062
Cl 0.219 0.335 0.313
Cl 0.719 0.313 0.377
Cl 0.982 0.923 0.114
Cl 0.437 0.197 0.683
Cl 0.445 0.016 0.297
Cl 0.829 0.451 0.860
Cl 0.273 0.801 0.420
Cl 0.587 0.784 0.812
Cl 0.877 0.523 0.243
Cl 0.797 0.336 0.610
Cl 0.537 0.595 0.555
Cl 0.603 0.960 0.516
Cl 0.059 0.278 0.030
Cl 0.103 0.084 0.568
Cl 0.537 0.374 0.172
Cl 0.990 0.703 0.737
Cl 0.244 0.651 0.176
Cl 0.848 0.049 0.741
Cl 0.443 0.401 0.928
Cl 0.153 0.664 0.942
Cl 0.240 0.031 0.830
Cl 0.903 0.962 0.338
Cl 0.715 0.123 0.984
Cl 0.183 0.442 0.550
Cl 0.627 0.740 0.114
Cs has 10 or 11 Cl at 3.39–4.06 Å; K has 7 or 8 Cl at 3.06–3.70 Å; Hg has 2 or 4 Cl at 2.28–2.79 Å (uncounted ones from 2.82); Au has 2 Cl at 2.28–2.29 Å.
Volume 28.95 Å³/atom. Energy +2.0 meV/atom.
By those neighbours, the Cs polyhedra share corners, edges and faces with one another and form sheets; the K polyhedra share corners and edges with one another and form chains; no two Hg share an anion; no two Au share an anion. All the bonds between cations and anions together form a three-dimensional network.

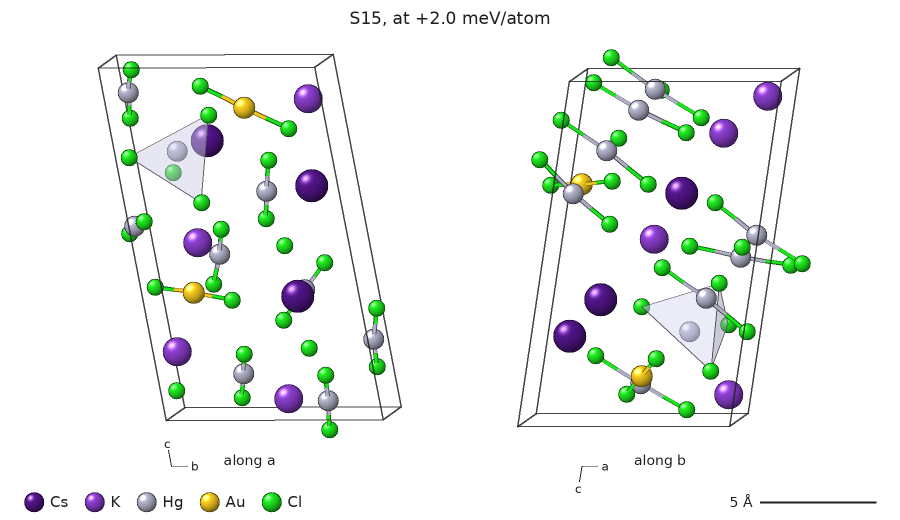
S15, at +2.0 meV/atom, seen along a (left) and along b (right), with its conventional cell outlined. Polyhedra are drawn round Hg where four to nine neighbours enclose it, and the bonds of Cs and K are left out.

S16, with 45 atoms in the cell that was calculated:
P1; a 9.233, b 9.382, c 15.576, α 101.0, β 99.1, γ 92.8
Cs 0.146 0.385 0.773
Cs 0.588 0.705 0.346
Cs 0.287 0.814 0.625
K 0.741 0.117 0.199
K 0.808 0.483 0.053
K 0.032 0.976 0.931
K 0.451 0.252 0.476
Hg 0.650 0.377 0.770
Hg 0.246 0.001 0.212
Hg 0.427 0.728 0.009
Hg 0.335 0.352 0.079
Hg 0.850 0.041 0.562
Hg 0.024 0.795 0.354
Hg 0.956 0.403 0.465
Hg 0.504 0.105 0.916
Hg 0.781 0.658 0.639
Au 0.661 0.899 0.788
Au 0.214 0.471 0.247
Cl 0.922 0.717 0.500
Cl 0.366 0.044 0.056
Cl 0.158 0.281 0.311
Cl 0.893 0.588 0.254
Cl 0.010 0.941 0.136
Cl 0.844 0.513 0.865
Cl 0.482 0.046 0.291
Cl 0.811 0.088 0.771
Cl 0.271 0.883 0.414
Cl 0.443 0.255 0.680
Cl 0.860 0.003 0.367
Cl 0.816 0.360 0.619
Cl 0.547 0.597 0.553
Cl 0.601 0.976 0.536
Cl 0.096 0.316 0.998
Cl 0.099 0.101 0.594
Cl 0.567 0.396 0.169
Cl 0.997 0.743 0.739
Cl 0.274 0.659 0.181
Cl 0.512 0.714 0.810
Cl 0.480 0.406 0.935
Cl 0.186 0.684 0.941
Cl 0.277 0.049 0.821
Cl 0.726 0.352 0.378
Cl 0.743 0.134 0.999
Cl 0.191 0.444 0.545
Cl 0.660 0.777 0.090
Cs has 9 to 11 Cl at 3.35–4.05 Å; K has 7 to 9 Cl at 3.06–3.71 Å (uncounted ones from 3.77); Hg has 2 to 4 Cl at 2.29–2.80 Å (uncounted ones from 2.81); Au has 2 Cl at 2.27–2.29 Å.
Volume 28.97 Å³/atom. Energy +2.2 meV/atom.
By those neighbours, the Cs polyhedra share corners, edges and faces with one another and form sheets; the K polyhedra share corners and edges with one another and form chains; no two Hg share an anion; no two Au share an anion. All the bonds between cations and anions together form a three-dimensional network.

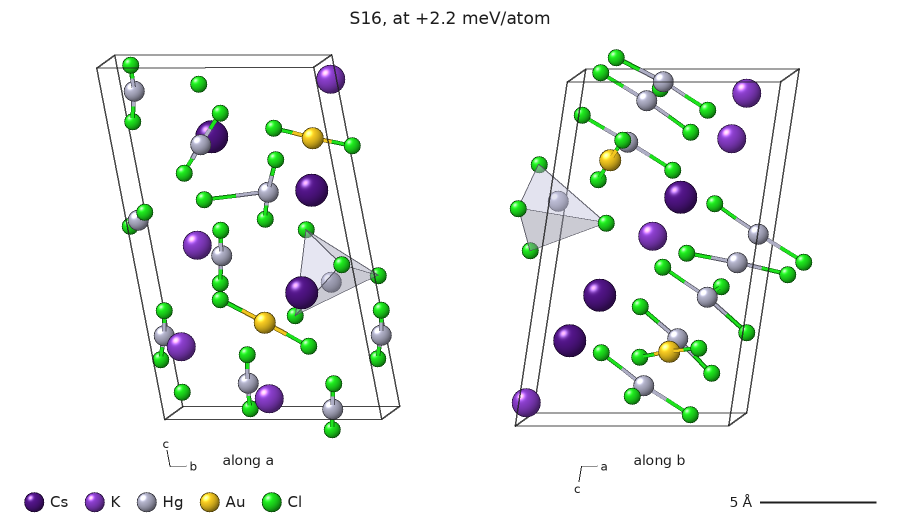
S16, at +2.2 meV/atom, seen along a (left) and along b (right), with its conventional cell outlined. Polyhedra are drawn round Hg where four to nine neighbours enclose it, and the bonds of Cs and K are left out.

S17, with 45 atoms in the cell that was calculated:
P1; a 9.178, b 9.228, c 15.865, α 101.3, β 99.3, γ 92.7
Cs 0.860 0.564 0.065
Cs 0.143 0.414 0.779
Cs 0.577 0.715 0.351
K 0.700 0.136 0.203
K 0.019 0.993 0.927
K 0.266 0.827 0.637
K 0.454 0.302 0.493
Hg 0.631 0.422 0.777
Hg 0.221 0.998 0.210
Hg 0.392 0.750 0.047
Hg 0.328 0.379 0.083
Hg 0.860 0.064 0.565
Hg 0.089 0.706 0.353
Hg 0.940 0.431 0.483
Hg 0.499 0.131 0.920
Hg 0.780 0.698 0.647
Au 0.643 0.923 0.783
Au 0.077 0.207 0.347
Cl 0.909 0.738 0.504
Cl 0.360 0.065 0.065
Cl 0.236 0.393 0.333
Cl 0.711 0.354 0.392
Cl 0.985 0.975 0.125
Cl 0.802 0.113 0.773
Cl 0.446 0.059 0.306
Cl 0.834 0.569 0.857
Cl 0.282 0.854 0.442
Cl 0.437 0.274 0.688
Cl 0.886 0.559 0.273
Cl 0.811 0.391 0.626
Cl 0.538 0.647 0.569
Cl 0.609 0.014 0.528
Cl 0.099 0.331 0.992
Cl 0.111 0.114 0.602
Cl 0.550 0.425 0.179
Cl 0.008 0.776 0.738
Cl 0.238 0.690 0.188
Cl 0.484 0.736 0.798
Cl 0.481 0.439 0.942
Cl 0.170 0.703 0.951
Cl 0.273 0.070 0.825
Cl 0.918 0.016 0.358
Cl 0.734 0.154 0.006
Cl 0.182 0.482 0.562
Cl 0.620 0.798 0.137
Cs has 10 or 11 Cl at 3.29–4.06 Å (uncounted ones from 4.15); K has 8 Cl at 3.10–3.57 Å; Hg has 2 or 3 Cl at 2.28–2.80 Å (uncounted ones from 2.81); Au has 2 Cl at 2.28 Å.
Volume 28.79 Å³/atom. Energy +2.3 meV/atom.
By those neighbours, the Cs polyhedra share corners and faces with one another and form chains; the K polyhedra share corners and edges with one another and form sheets; no two Hg share an anion; no two Au share an anion. All the bonds between cations and anions together form a three-dimensional network.

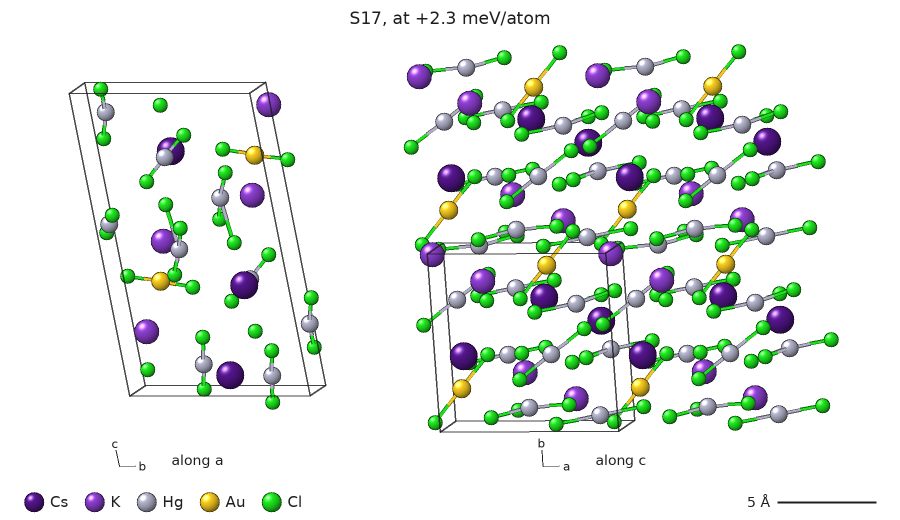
S17, at +2.3 meV/atom, seen along a (left) and along c (right), with its conventional cell outlined. The bonds of Cs and K are left out.

S18, with 45 atoms in the cell that was calculated:
P1; a 9.295, b 9.518, c 15.495, α 102.9, β 99.0, γ 91.8
Cs 0.657 0.054 0.221
Cs 0.126 0.357 0.778
Cs 0.536 0.588 0.383
K 0.785 0.453 0.068
K 0.017 0.938 0.926
K 0.221 0.757 0.629
K 0.297 0.118 0.495
Hg 0.577 0.521 0.821
Hg 0.199 0.908 0.181
Hg 0.396 0.702 0.010
Hg 0.292 0.317 0.075
Hg 0.836 0.031 0.533
Hg 0.990 0.750 0.353
Hg 0.963 0.373 0.456
Hg 0.497 0.078 0.899
Hg 0.786 0.649 0.655
Au 0.618 0.116 0.724
Au 0.195 0.350 0.259
Cl 0.888 0.698 0.509
Cl 0.341 0.015 0.050
Cl 0.327 0.179 0.311
Cl 0.085 0.528 0.203
Cl 0.979 0.993 0.134
Cl 0.454 0.275 0.687
Cl 0.819 0.384 0.319
Cl 0.808 0.447 0.859
Cl 0.231 0.778 0.430
Cl 0.383 0.667 0.807
Cl 0.769 0.720 0.255
Cl 0.815 0.339 0.580
Cl 0.535 0.623 0.606
Cl 0.594 0.972 0.461
Cl 0.064 0.273 0.984
Cl 0.070 0.047 0.620
Cl 0.518 0.389 0.166
Cl 0.012 0.683 0.752
Cl 0.398 0.784 0.220
Cl 0.785 0.961 0.757
Cl 0.448 0.382 0.936
Cl 0.146 0.653 0.991
Cl 0.272 0.016 0.809
Cl 0.970 0.065 0.390
Cl 0.721 0.111 0.993
Cl 0.199 0.427 0.547
Cl 0.646 0.745 0.028
Cs has 8 to 11 Cl at 3.35–3.93 Å; K has 7 or 8 Cl at 3.07–3.44 Å; Hg has 2 or 3 Cl at 2.29–2.79 Å (uncounted ones from 2.83); Au has 2 Cl at 2.26–2.28 Å.
Volume 29.25 Å³/atom. Energy +2.4 meV/atom.
By those neighbours, the Cs polyhedra share edges with one another and form isolated groups and chains; the K polyhedra share corners and edges with one another and form chains; no two Hg share an anion; no two Au share an anion. All the bonds between cations and anions together form a three-dimensional network.

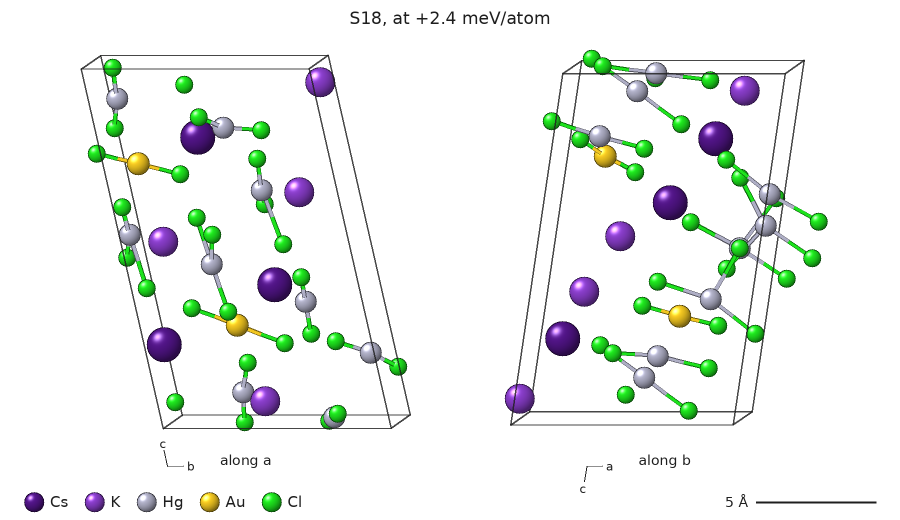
S18, at +2.4 meV/atom, seen along a (left) and along b (right), with its conventional cell outlined. The bonds of Cs and K are left out.

S19, with 45 atoms in the cell that was calculated:
P1; a 9.272, b 9.445, c 15.502, α 100.7, β 99.5, γ 94.1
Cs 0.682 0.072 0.215
Cs 0.115 0.374 0.792
Cs 0.964 0.932 0.916
K 0.784 0.498 0.071
K 0.562 0.643 0.368
K 0.269 0.792 0.630
K 0.447 0.249 0.504
Hg 0.571 0.442 0.798
Hg 0.226 0.892 0.170
Hg 0.411 0.710 0.976
Hg 0.305 0.337 0.102
Hg 0.858 0.014 0.520
Hg 0.020 0.775 0.345
Hg 0.945 0.385 0.453
Hg 0.490 0.093 0.911
Hg 0.771 0.666 0.641
Au 0.726 0.128 0.690
Au 0.172 0.295 0.276
Cl 0.888 0.709 0.488
Cl 0.351 0.042 0.057
Cl 0.354 0.150 0.300
Cl 0.985 0.436 0.262
Cl 0.996 0.968 0.142
Cl 0.407 0.259 0.697
Cl 0.695 0.349 0.397
Cl 0.812 0.528 0.872
Cl 0.262 0.798 0.418
Cl 0.404 0.655 0.795
Cl 0.793 0.735 0.250
Cl 0.785 0.325 0.631
Cl 0.531 0.606 0.566
Cl 0.611 0.976 0.446
Cl 0.070 0.309 0.020
Cl 0.075 0.056 0.626
Cl 0.539 0.408 0.187
Cl 0.005 0.699 0.724
Cl 0.420 0.756 0.198
Cl 0.662 0.931 0.746
Cl 0.449 0.402 0.949
Cl 0.161 0.664 0.979
Cl 0.268 0.013 0.818
Cl 0.985 0.087 0.389
Cl 0.723 0.161 0.994
Cl 0.181 0.448 0.533
Cl 0.660 0.791 0.021
Cs has 10 or 11 Cl at 3.41–3.99 Å; K has 7 to 9 Cl at 3.05–3.81 Å; Hg has 2 or 3 Cl at 2.30–2.76 Å (uncounted ones from 2.79); Au has 2 Cl at 2.27–2.29 Å.
Volume 29.08 Å³/atom. Energy +2.4 meV/atom.
By those neighbours, the Cs polyhedra share corners, edges and faces with one another and form sheets; the K polyhedra share corners and edges with one another and form sheets; the Hg polyhedra share corners with one another and form isolated groups; no two Au share an anion. All the bonds between cations and anions together form a three-dimensional network.

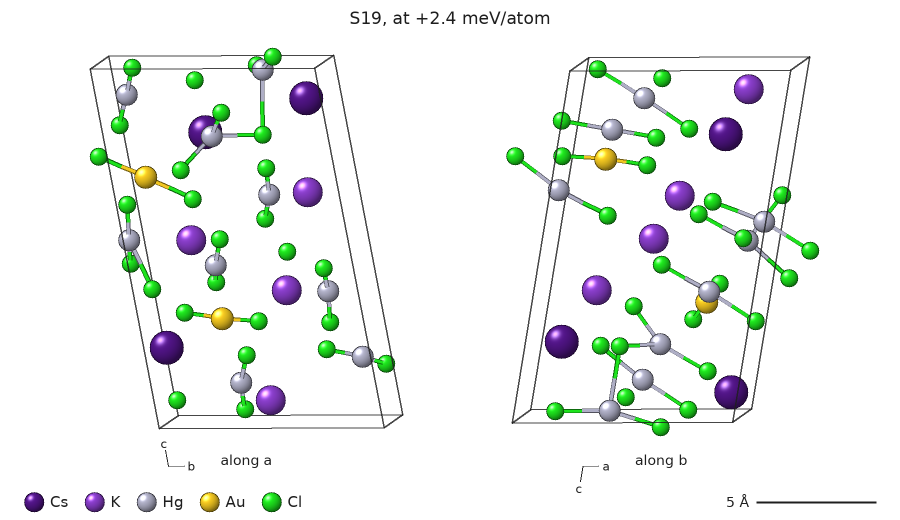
S19, at +2.4 meV/atom, seen along a (left) and along b (right), with its conventional cell outlined. The bonds of Cs and K are left out.

The lowest state's formation energy from the elements is -1.118 eV per atom. It lies at +23.9 meV/atom against the lowest mixture of the competing phases that were tried. At 0 K in this potential, Cs3K4Hg9Au2Cl27 is unstable against decomposition into CsAuCl4, KAuCl4, Au, KHgCl3 and CsHg2Cl5. In this potential, at 100 and 200 K Cs3K4Hg9Au2Cl27 is unstable, and would split into Au, CsAuCl4, CsHg2Cl5, KAuCl4 and KHgCl3; at 300 K it is unstable, and would split into Au, CsHg2Cl5, CsHgCl3, KAuCl4 and KHgCl3; at 450 K it is unstable, and would split into Au, CsHgCl3, KAuCl4, KHg5Cl11 and KHgCl3; at 600 K it is unstable, and would split into Au, CsHgCl3, KAuCl4, KCl and HgCl2 gas; at 750 and 900 K it is unstable, and would split into Au, Cs2HgCl4, CsAuCl3, KCl and HgCl2 gas.
